# The orderings of Lu3B8Sb5O24 on framework F1

The nominal charges in Lu3B8Sb5O24 are Lu +3, B +3, Sb +3 and O -2. This lists ways in which its elements can be arranged on one framework, each relaxed, atoms and cell together. These energies come from a learned interatomic potential, not from DFT, and are for static structures at zero pressure.

Framework F1 was taken from state S1. In its cell of 40 atoms, Sb and Lu share sites, which gives 56 arrangements. With the shared sites taken as alike it has space group P1, and 1 symmetry operations map the cell on itself. Symmetry leaves 56 distinct ones, and all were relaxed.

The mean cell, in Å and degrees: a 6.246, b 6.471, c 11.189, α 84.3, β 88.3, γ 81.2
Its other atoms, in fractional coordinates:
B 0.528 0.143 0.935
B 0.702 0.833 0.084
B 0.387 0.795 0.604
B 0.216 0.770 0.402
B 0.018 0.644 0.957
B 0.231 0.312 0.069
B 0.068 0.140 0.620
B 0.904 0.118 0.415
O 0.203 0.762 0.941
O 0.598 0.669 0.133
O 0.281 0.021 0.590
O 0.677 0.106 0.400
O 0.503 0.027 0.829
O 0.805 0.914 0.184
O 0.317 0.686 0.715
O 0.331 0.683 0.510
O 0.160 0.603 0.337
O 0.004 0.894 0.430
O 0.537 0.990 0.039
O 0.838 0.794 0.985
O 0.710 0.246 0.924
O 0.105 0.133 0.085
O 0.115 0.310 0.685
O 0.356 0.891 0.323
O 0.971 0.547 0.850
O 0.365 0.321 0.170
O 0.932 0.016 0.700
O 0.986 0.229 0.309
O 0.943 0.227 0.516
O 0.613 0.808 0.615
O 0.060 0.493 0.061
O 0.342 0.303 0.952
The shared sites:
1 0.505 0.683 0.868
2 0.248 0.795 0.145
3 0.598 0.117 0.645
4 0.703 0.790 0.353
5 0.035 0.160 0.871
6 0.790 0.261 0.149
7 0.018 0.626 0.670
8 0.282 0.294 0.345

Each line gives the elements on the shared sites in that order, the space group before relaxing if it isn't P1, the number of arrangements that symmetry makes the same as this one, the relaxed volume in Å³/atom, and the energy in meV per atom above the lowest state of Lu3B8Sb5O24 that the search found. 

Sb Lu Sb Sb Sb Sb Lu Lu, ×1, 11.21, +49.3
Sb Sb Sb Sb Lu Lu Sb Lu, ×1, 10.99, +36.3
Sb Lu Sb Sb Sb Lu Sb Lu, ×1, 10.97, +36.7
Lu Lu Sb Sb Lu Sb Sb Sb, ×1, 10.83, +14.2
Sb Sb Lu Sb Sb Lu Lu Sb, ×1, 11.09, +76.0
Lu Sb Sb Sb Sb Lu Lu Sb, ×1, 10.92, +53.5
Sb Lu Lu Sb Lu Sb Sb Sb, ×1, 11.25, +40.6
Sb Sb Sb Sb Lu Sb Lu Lu, ×1, 11.05, +51.8
Lu Sb Sb Lu Sb Sb Lu Sb, ×1, 11.45, +91.3
Sb Lu Sb Lu Sb Sb Sb Lu, ×1, 11.24, +66.7
Sb Sb Lu Lu Sb Sb Lu Sb, ×1, 11.46, +114.1
Lu Sb Sb Lu Sb Lu Sb Sb, ×1, 10.89, +75.5
Sb Sb Sb Lu Lu Sb Sb Lu, ×1, 11.38, +51.7
Sb Sb Lu Lu Sb Lu Sb Sb, ×1, 11.20, +78.2
Sb Sb Lu Lu Sb Sb Sb Lu, ×1, 11.45, +81.2
Sb Lu Sb Lu Sb Sb Lu Sb, ×1, 11.38, +74.4
Sb Sb Sb Lu Lu Lu Sb Sb, ×1, 10.97, +36.5
Lu Sb Sb Lu Sb Sb Sb Lu, ×1, 10.97, +89.9
Sb Lu Sb Lu Sb Lu Sb Sb, ×1, 11.09, +51.2
Sb Sb Sb Lu Lu Sb Lu Sb, ×1, 11.11, +75.4
Sb Sb Sb Sb Lu Lu Lu Sb, ×1, 10.85, +39.3
Lu Lu Lu Sb Sb Sb Sb Sb, ×1, 11.02, +69.7
Lu Sb Sb Sb Sb Sb Lu Lu, ×1, 11.45, +61.3
Sb Sb Lu Sb Sb Sb Lu Lu, ×1, 11.11, +109.7
Lu Sb Sb Sb Sb Lu Sb Lu, ×1, 10.84, +65.5
Sb Sb Lu Sb Sb Lu Sb Lu, ×1, 11.04, +74.9
Sb Lu Sb Sb Sb Lu Lu Sb, ×1, 10.94, +32.7
Lu Sb Lu Sb Lu Sb Sb Sb, ×1, 11.23, +66.1
Lu Sb Sb Lu Lu Sb Sb Sb, ×1, 11.17, +52.8
Sb Sb Sb Lu Sb Lu Sb Lu, ×1, 11.02, +83.3
Sb Sb Lu Lu Lu Sb Sb Sb, ×1, 11.65, +50.6
Sb Lu Lu Lu Sb Sb Sb Sb, ×1, 11.39, +68.0
Sb Sb Sb Lu Sb Sb Lu Lu, ×1, 10.88, +100.8
Lu Lu Sb Lu Sb Sb Sb Sb, ×1, 11.25, +66.7
Sb Lu Sb Sb Lu Sb Sb Lu, ×1, 10.68, +33.9
Sb Sb Lu Sb Lu Sb Lu Sb, ×1, 11.43, +68.5
Lu Lu Sb Sb Sb Lu Sb Sb, ×1, 10.83, +23.1
Sb Lu Lu Sb Sb Lu Sb Sb, ×1, 11.11, +44.1
Lu Sb Sb Sb Lu Sb Lu Sb, ×1, 11.05, +45.7
Sb Sb Sb Sb Sb Lu Lu Lu, ×1, 11.05, +58.3
Lu Sb Lu Sb Sb Sb Sb Lu, ×1, 11.03, +79.6
Sb Sb Lu Sb Lu Lu Sb Sb, ×1, 11.06, +45.1
Lu Lu Sb Sb Sb Sb Lu Sb, ×1, 10.92, +52.3
Sb Lu Lu Sb Sb Sb Lu Sb, ×1, 11.11, +75.4
Lu Sb Sb Sb Lu Lu Sb Sb, ×1, 10.74, +12.0
Lu Sb Sb Sb Lu Sb Sb Lu, ×1, 11.01, +38.2
Sb Sb Lu Sb Lu Sb Sb Lu, ×1, 11.49, +69.8
Lu Sb Lu Sb Sb Lu Sb Sb, ×1, 11.11, +71.6
Sb Lu Sb Sb Lu Sb Lu Sb, ×1, 10.97, +32.7
Sb Lu Lu Sb Sb Sb Sb Lu, ×1, 10.65, +59.3
Lu Lu Sb Sb Sb Sb Sb Lu, ×1, 10.71, +51.2
Lu Sb Lu Sb Sb Sb Lu Sb, ×1, 11.08, +93.2
Sb Lu Sb Sb Lu Lu Sb Sb, ×1, 10.95, 0.0
Sb Lu Sb Lu Lu Sb Sb Sb, ×1, 11.25, +31.2
Sb Sb Sb Lu Sb Lu Lu Sb, ×1, 11.25, +69.7
Lu Sb Lu Lu Sb Sb Sb Sb, ×1, 11.25, +99.8

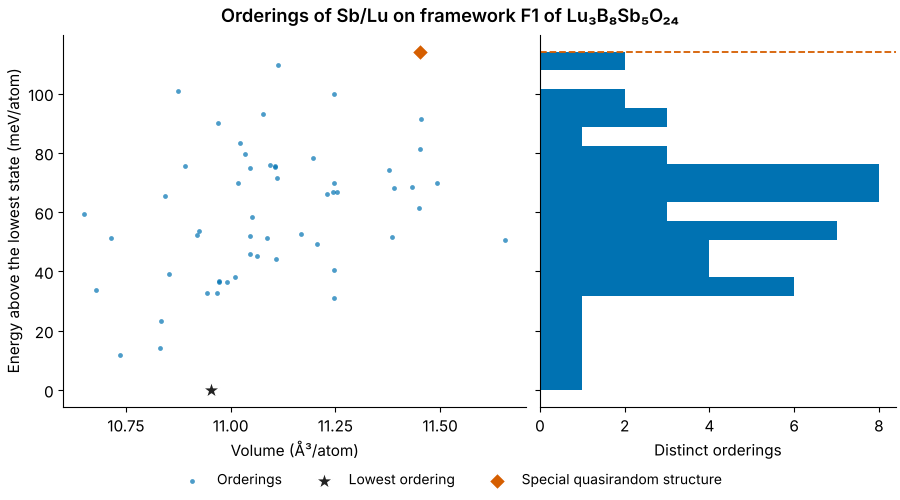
The 56 distinct orderings of Sb/Lu in the 40-atom cell of framework F1 lie from 0.0 to +114.1 meV/atom once relaxed. The special quasirandom structure lies at +114.1. The mean over all arrangements is +59.7.
